# Absorption with the atoms in motion: CsAlSnAs2, polymorph F1

The nominal charges in CsAlSnAs2 are Cs +1, Al +3, Sn +2 and As -3.

## Absorption with the atoms in motion, of CsAlSnAs2 in polymorph F1

Structure: F1-1 (C2/m), 20 atoms, which stands for 84% of the polymorph's weight at 300 K; these results are for that ordering alone

Displacing a supercell's atoms lets light drive transitions that the static crystal forbids, by momentum or by symmetry, and it shifts and smears the allowed ones. So the independent-particle spectrum of the main supercell of 60 atoms, from the calculation of the gap against temperature, is compared at rest and as displaced for 300 K. Each is VASP's, in r²SCAN+rVV10 at the held density, on a 3×3×2 mesh of 9 distinct wave vectors, with Gaussians of 0.1 eV. It is used up to 3.60 eV, within which the empty bands cover every transition. The density comes from one wave vector and the mesh need not have the crystal's symmetry, so directions that should be alike can differ a little.

### At rest

The least gap on the mesh is 1.2149 eV. VASP printed these diagonal components:

```
  frequency dependent IMAGINARY DIELECTRIC FUNCTION (independent particle, no local field effects) density-density
     E(ev)      X         Y         Z
    0.500000    0.000000    0.000000    0.000000
    0.600000    0.000000    0.000000    0.000000
    0.700000    0.000000    0.000000    0.000000
    0.800000    0.000000    0.000000    0.000000
    0.900000    0.000005    0.000000    0.000001
    1.000000    0.001112    0.000000    0.000170
    1.100000    0.034543    0.000000    0.005290
    1.200000    0.164894    0.000000    0.026826
    1.300000    0.314220    0.000000    0.109904
    1.400000    0.769317    0.000030    0.917592
    1.500000    1.011238    0.001999    2.067326
    1.600000    1.007068    0.022166    1.784017
    1.700000    1.015845    0.090141    2.207516
    1.800000    1.301237    0.200496    4.378109
    1.900000    0.851200    0.409909    4.071296
    2.000000    0.811401    1.537895    2.965817
    2.100000    1.535573    2.394663    4.893353
    2.200000    2.531375    3.573552    5.538049
    2.300000    3.005307    5.808058    6.590839
    2.400000    2.950250    5.596671    5.436793
    2.500000    3.133868    7.659317    6.335147
    2.600000    3.232818    7.105157    8.489749
    2.700000    3.065771    5.723655    8.444621
    2.800000    3.094292    5.891563    6.519823
    2.900000    3.786032    8.208139    8.321992
    3.000000    4.600833   11.077083    9.309682
    3.100000    5.927224   11.090759   10.180592
    3.200000    7.888310   11.688517   10.689742
    3.300000    9.397010   14.390702   11.190285
    3.400000   10.009478   15.182465   10.498441
    3.500000   11.979094   16.234348   10.797819
    3.600000   11.336242   15.410431   11.753073
```

### At 300 K, pattern 1, forward

The least gap on the mesh is 1.0886 eV. VASP printed these diagonal components:

```
  frequency dependent IMAGINARY DIELECTRIC FUNCTION (independent particle, no local field effects) density-density
     E(ev)      X         Y         Z
    0.500000    0.000000    0.000000    0.000000
    0.600000    0.000000    0.000000    0.000000
    0.700000    0.000000    0.000000    0.000000
    0.800000    0.000000    0.000000    0.000000
    0.900000    0.000213    0.000003    0.000036
    1.000000    0.013620    0.000208    0.002355
    1.100000    0.131418    0.002334    0.025347
    1.200000    0.331371    0.006575    0.076501
    1.300000    0.433905    0.009092    0.241221
    1.400000    0.559318    0.032440    1.051062
    1.500000    0.814008    0.094672    1.836633
    1.600000    0.775149    0.206584    2.517960
    1.700000    1.024504    0.415920    2.737628
    1.800000    1.106626    0.875814    3.009310
    1.900000    1.050791    1.831320    3.519850
    2.000000    1.290973    2.925543    3.854833
    2.100000    1.889723    3.998104    5.021822
    2.200000    2.428328    4.866956    5.490675
    2.300000    2.905509    6.338490    5.564396
    2.400000    3.070671    6.702111    6.648077
    2.500000    3.186268    6.118531    7.315306
    2.600000    3.256318    6.698745    8.271384
    2.700000    3.600845    7.274584    8.910941
    2.800000    4.309497    8.641077    9.220545
    2.900000    5.180744   10.538300    9.613346
    3.000000    6.095385   11.820971    9.770914
    3.100000    6.991067   12.162154   10.522089
    3.200000    8.092754   13.464124   11.221691
    3.300000    9.621877   14.666717   11.652809
    3.400000   10.921394   15.663687   11.967240
    3.500000   11.516226   16.596047   12.066502
    3.600000   11.929409   16.324604   13.015269
```

### At 300 K, pattern 1, reversed

The least gap on the mesh is 1.0673 eV. VASP printed these diagonal components:

```
  frequency dependent IMAGINARY DIELECTRIC FUNCTION (independent particle, no local field effects) density-density
     E(ev)      X         Y         Z
    0.500000    0.000000    0.000000    0.000000
    0.600000    0.000000    0.000000    0.000000
    0.700000    0.000000    0.000000    0.000000
    0.800000    0.000007    0.000000    0.000002
    0.900000    0.001701    0.000002    0.000515
    1.000000    0.058287    0.000084    0.018001
    1.100000    0.309609    0.001323    0.109838
    1.200000    0.540314    0.007944    0.345985
    1.300000    0.895514    0.025929    1.100393
    1.400000    0.911860    0.056515    1.679615
    1.500000    0.934911    0.128251    2.406437
    1.600000    1.235226    0.327396    4.299963
    1.700000    1.219972    0.507875    4.068445
    1.800000    1.170739    0.707203    3.887244
    1.900000    1.491864    1.455155    4.245564
    2.000000    2.022023    2.223213    4.989771
    2.100000    2.309545    3.158404    5.994836
    2.200000    2.738224    4.854283    6.478816
    2.300000    2.960974    5.537155    6.320166
    2.400000    3.161873    6.932618    6.461082
    2.500000    3.135529    7.454233    7.191202
    2.600000    3.347339    6.706380    7.863431
    2.700000    3.665787    6.788205    8.026070
    2.800000    4.258558    7.341202    8.452801
    2.900000    5.193174    9.521645    8.730864
    3.000000    5.832159   10.821564    9.270872
    3.100000    6.449106   12.060884    9.735800
    3.200000    7.929831   13.589150   10.571788
    3.300000    9.172205   14.520106   11.497785
    3.400000    9.979652   15.235181   11.948259
    3.500000   10.300402   15.504886   12.100978
    3.600000   11.068666   16.067181   12.141773
```

### At 300 K, pattern 2, forward

The least gap on the mesh is 1.1617 eV. VASP printed these diagonal components:

```
  frequency dependent IMAGINARY DIELECTRIC FUNCTION (independent particle, no local field effects) density-density
     E(ev)      X         Y         Z
    0.500000    0.000000    0.000000    0.000000
    0.600000    0.000000    0.000000    0.000000
    0.700000    0.000000    0.000000    0.000000
    0.800000    0.000000    0.000000    0.000000
    0.900000    0.000080    0.000003    0.000009
    1.000000    0.006206    0.000239    0.001364
    1.100000    0.077798    0.002494    0.068899
    1.200000    0.296522    0.005467    0.754300
    1.300000    0.705092    0.019893    1.613262
    1.400000    1.029634    0.043638    1.536977
    1.500000    0.755473    0.078574    1.654402
    1.600000    0.915017    0.139285    3.625123
    1.700000    1.196192    0.459608    4.857061
    1.800000    1.093399    1.071333    3.620760
    1.900000    1.247669    1.593102    4.212529
    2.000000    1.848090    2.629993    4.858919
    2.100000    2.473578    3.360529    5.618479
    2.200000    2.839511    4.479582    6.540709
    2.300000    2.910937    5.669713    6.243259
    2.400000    3.323248    6.857355    6.745499
    2.500000    3.393715    6.742360    7.929529
    2.600000    3.366490    6.121257    7.844297
    2.700000    3.731132    6.177033    7.248150
    2.800000    4.186801    6.822740    7.271881
    2.900000    4.661654    8.419768    8.142168
    3.000000    5.677543   11.442486    9.480015
    3.100000    6.854475   14.218041   10.002909
    3.200000    7.993453   15.193014   10.663191
    3.300000    9.097748   14.796329   11.062284
    3.400000   10.075362   15.256319   11.022656
    3.500000   10.802250   15.616113   11.267586
    3.600000   11.026654   15.309712   12.132645
```

### At 300 K, pattern 2, reversed

The least gap on the mesh is 1.0017 eV. VASP printed these diagonal components:

```
  frequency dependent IMAGINARY DIELECTRIC FUNCTION (independent particle, no local field effects) density-density
     E(ev)      X         Y         Z
    0.500000    0.000000    0.000000    0.000000
    0.600000    0.000000    0.000000    0.000000
    0.700000    0.000000    0.000000    0.000000
    0.800000    0.000148    0.000007    0.000031
    0.900000    0.013255    0.000632    0.002777
    1.000000    0.164396    0.007890    0.034304
    1.100000    0.353440    0.016552    0.064739
    1.200000    0.445984    0.018859    0.059559
    1.300000    0.627254    0.055943    0.447876
    1.400000    0.896172    0.102055    1.305281
    1.500000    0.939515    0.172994    1.668957
    1.600000    1.089406    0.309282    2.599834
    1.700000    1.120561    0.462969    2.956534
    1.800000    1.145995    1.000928    3.243806
    1.900000    1.309778    2.132202    3.967476
    2.000000    1.815012    3.203511    4.769691
    2.100000    2.075588    4.962483    5.516871
    2.200000    2.321772    5.500663    5.929742
    2.300000    2.553832    6.006869    6.576382
    2.400000    3.000215    6.999648    6.908815
    2.500000    3.377869    6.702386    7.777596
    2.600000    3.350084    6.746869    8.142642
    2.700000    3.361183    7.351796    8.057538
    2.800000    4.032006    9.263423    9.018322
    2.900000    5.064170   10.928434    9.558811
    3.000000    6.086225   11.545912   10.305538
    3.100000    7.398555   12.199906   11.130148
    3.200000    8.295470   13.354602   10.885798
    3.300000    9.528806   13.799526   10.761936
    3.400000   10.459093   14.133249   11.356601
    3.500000   10.971714   14.921249   12.035545
    3.600000   11.637499   15.961122   13.051115
```

### The onset and the weight

VASP's data file has the same curves more finely. Averaged over the three directions, over steps of 0.02 eV, and over each pair of arrangements, they are:

```
E (eV), at rest, pattern 1, pattern 2
0.82 0.0000 0.0000 0.0001
0.84 0.0000 0.0000 0.0002
0.86 0.0000 0.0001 0.0006
0.88 0.0000 0.0002 0.0014
0.90 0.0000 0.0004 0.0029
0.92 0.0000 0.0010 0.0055
0.94 0.0000 0.0023 0.0099
0.96 0.0001 0.0047 0.0163
0.98 0.0002 0.0089 0.0250
1.00 0.0004 0.0156 0.0358
1.02 0.0010 0.0257 0.0479
1.04 0.0022 0.0393 0.0604
1.06 0.0044 0.0563 0.0725
1.08 0.0079 0.0758 0.0845
1.10 0.0134 0.0967 0.0975
1.12 0.0210 0.1180 0.1142
1.14 0.0306 0.1396 0.1374
1.16 0.0416 0.1623 0.1696
1.18 0.0529 0.1880 0.2121
1.20 0.0638 0.2185 0.2639
1.22 0.0741 0.2551 0.3227
1.24 0.0844 0.2980 0.3854
1.26 0.0968 0.3460 0.4496
1.28 0.1147 0.3975 0.5139
1.30 0.1423 0.4511 0.5782
1.32 0.1844 0.5055 0.6416
1.34 0.2458 0.5601 0.7016
1.36 0.3299 0.6137 0.7540
1.38 0.4372 0.6655 0.7938
1.40 0.5628 0.7151 0.8180
1.42 0.6961 0.7635 0.8275
1.44 0.8218 0.8143 0.8282
1.46 0.9244 0.8733 0.8299
1.48 0.9929 0.9462 0.8439
1.50 1.0249 1.0369 0.8802
1.52 1.0268 1.1442 0.9452
1.54 1.0099 1.2614 1.0404
1.56 0.9853 1.3774 1.1620
1.58 0.9602 1.4796 1.3013
1.60 0.9381 1.5586 1.4457
1.62 0.9224 1.6109 1.5811
1.64 0.9200 1.6394 1.6944
1.66 0.9421 1.6519 1.7763
1.68 1.0018 1.6573 1.8238
1.70 1.1074 1.6627 1.8408
1.72 1.2580 1.6720 1.8369
1.74 1.4412 1.6875 1.8250
1.76 1.6355 1.7110 1.8186
1.78 1.8153 1.7452 1.8291
1.80 1.9563 1.7939 1.8645
1.82 2.0400 1.8597 1.9285
1.84 2.0567 1.9430 2.0203
1.86 2.0078 2.0413 2.1357
1.88 1.9066 2.1504 2.2682
1.90 1.7778 2.2660 2.4107
1.92 1.6540 2.3848 2.5581
1.94 1.5698 2.5054 2.7082
1.96 1.5542 2.6278 2.8618
1.98 1.6232 2.7535 3.0213
2.00 1.7759 2.8850 3.1879
2.02 1.9947 3.0260 3.3599
2.04 2.2501 3.1805 3.5325
2.06 2.5086 3.3509 3.6997
2.08 2.7428 3.5356 3.8564
2.10 2.9390 3.7286 4.0006
2.12 3.1013 3.9194 4.1337
2.14 3.2502 4.0962 4.2591
2.16 3.4150 4.2494 4.3792
2.18 3.6221 4.3748 4.4942
2.20 3.8841 4.4752 4.6013
2.22 4.1920 4.5594 4.6967
2.24 4.5150 4.6391 4.7789
2.26 4.8074 4.7254 4.8503
2.28 5.0224 4.8249 4.9186
2.30 5.1272 4.9384 4.9946
2.32 5.1152 5.0613 5.0884
2.34 5.0102 5.1858 5.2052
2.36 4.8613 5.3035 5.3430
2.38 4.7289 5.4079 5.4920
2.40 4.6681 5.4949 5.6380
2.42 4.7138 5.5639 5.7661
2.44 4.8720 5.6170 5.8658
2.46 5.1199 5.6589 5.9333
2.48 5.4147 5.6958 5.9711
2.50 5.7065 5.7339 5.9863
2.52 5.9533 5.7781 5.9870
2.54 6.1308 5.8304 5.9790
2.56 6.2351 5.8904 5.9658
2.58 6.2775 5.9558 5.9486
2.60 6.2738 6.0240 5.9286
2.62 6.2357 6.0927 5.9094
2.64 6.1658 6.1611 5.8974
2.66 6.0609 6.2298 5.9010
2.68 5.9184 6.3010 5.9294
2.70 5.7436 6.3784 5.9901
2.72 5.5525 6.4675 6.0870
2.74 5.3705 6.5739 6.2195
2.76 5.2281 6.7029 6.3827
2.78 5.1549 6.8578 6.5681
2.80 5.1755 7.0387 6.7661
2.82 5.3054 7.2426 6.9684
2.84 5.5483 7.4629 7.1704
2.86 5.8935 7.6906 7.3724
2.88 6.3145 7.9156 7.5791
2.90 6.7714 8.1285 7.7969
2.92 7.2180 8.3232 8.0309
2.94 7.6123 8.4980 8.2822
2.96 7.9279 8.6551 8.5470
2.98 8.1604 8.7992 8.8186
3.00 8.3270 8.9351 9.0892
3.02 8.4580 9.0668 9.3532
3.04 8.5844 9.1985 9.6076
3.06 8.7268 9.3355 9.8513
3.08 8.8900 9.4850 10.0828
3.10 9.0663 9.6552 10.2995
3.12 9.2448 9.8514 10.4975
3.14 9.4223 10.0734 10.6730
3.16 9.6089 10.3149 10.8245
3.18 9.8255 10.5645 10.9532
3.20 10.0926 10.8108 11.0634
3.22 10.4162 11.0454 11.1604
3.24 10.7782 11.2652 11.2494
3.26 11.1375 11.4713 11.3349
3.28 11.4425 11.6669 11.4201
3.30 11.6523 11.8548 11.5081
3.32 11.7546 12.0351 11.6015
3.34 11.7744 12.2055 11.7023
3.36 11.7663 12.3616 11.8116
3.38 11.7937 12.4998 11.9286
3.40 11.9029 12.6180 12.0506
3.42 12.1043 12.7176 12.1733
3.44 12.3689 12.8021 12.2923
3.46 12.6416 12.8768 12.4039
3.48 12.8640 12.9464 12.5067
3.50 12.9975 13.0142 12.6022
3.52 13.0347 13.0832 12.6949
3.54 12.9981 13.1557 12.7920
3.56 12.9270 13.2350 12.9022
3.58 12.8626 13.3242 13.0329
```

Each is summed from zero, a row standing for 0.01 eV on either side, and the table gives the photon energy by which the area reaches each value. Areas are used since the mesh leaves spikes in the curve itself.

| Area under ε₂ from zero (eV) | Reached at rest by (eV) | At 300 K, pattern 1 (eV) | At 300 K, pattern 2 (eV) | Shift (meV) |
| --- | --- | --- | --- | --- |
| 0.01 | 1.271 | 1.138 | 1.117 | −143 ± 10 |
| 0.03 | 1.369 | 1.236 | 1.219 | −141 ± 8 |
| 0.1 | 1.471 | 1.383 | 1.351 | −104 ± 16 |
| 0.3 | 1.676 | 1.581 | 1.575 | −98 ± 3 |
| 1 | 2.073 | 1.956 | 1.940 | −125 ± 8 |
| 3 | 2.522 | 2.426 | 2.404 | −107 ± 11 |

The area in each window, in eV, shows how the motion changes the absorption there.

| Window (eV) | At rest | At 300 K |
| --- | --- | --- |
| 0.5 to 1.0 | 0.0000 | 0.0011 ± 0.0005 |
| 1.0 to 1.5 | 0.1292 | 0.2086 ± 0.0115 |
| 1.5 to 2.0 | 0.7102 | 0.9388 ± 0.0159 |
| 2.0 to 2.5 | 2.0323 | 2.3437 ± 0.0452 |
| 2.5 to 3.0 | 3.1049 | 3.4390 ± 0.0477 |
| 3.0 to 3.5 | 5.3396 | 5.5889 ± 0.0050 |

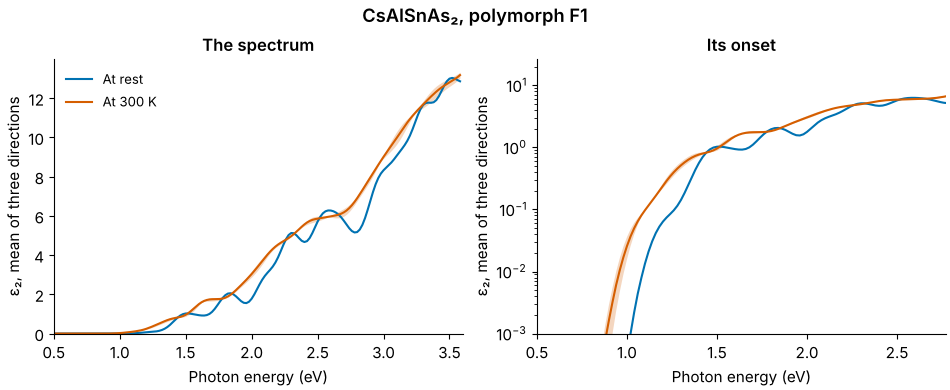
The imaginary part of the permittivity in a supercell of 60 atoms, at rest and displaced as at 300 K, on a linear and a logarithmic scale. The shading spans the two pairs of arrangements. Both curves have the same Gaussian smearing of 0.1 eV.

### Limits

The mesh's least gap at rest is 1.21 eV, against 1.00 eV at the wave vectors where the gap's shift is followed. A mesh this coarse can leave false peaks in either curve, and no finer one was tried.

The smallest areas can follow the smearing's tail and each arrangement's outermost levels, whose least gaps on the mesh are 1.09, 1.07, 1.16 and 1.00 eV. Those depend on the supercell's size, so these shifts aren't the gap's.

Electrons and holes don't interact, the gap is that of r²SCAN+rVV10, and spin–orbit coupling, thermal expansion and polar waves longer than the supercell are left out.

The bars are half the difference between two pairs of arrangements, and at least one in the last digit. They cover sampling alone, and two pairs can agree by chance.

The displacements are those of PET-MAD's harmonic phonons, and DFT's restoring work on them is 1.11 times the harmonic one.

### Wall time and hardware

VASP, r²SCAN+rVV10, self-consistent density and optical spectrum of a supercell of 60 atoms: a median of 56 min of wall time each (43 to 82 over 5 runs, to the nearest minute), on 60 virtual x86-64 CPUs of shared hosts, with one rank on each or on every other one
